# Photoelasticity: AlAsXeO5, polymorph S16

The nominal charges in AlAsXeO5 are Al +3, As +5, Xe +2 and O -2.

The modes are from r²SCAN+rVV10, and the response to a field from HSE06, in our DFT code. The log of the vibrations tells of the spins.

A strain changes the refractive indices. The photoelastic tensor p is the slope of the inverse of ε∞ against the strain.

The relaxed cell was strained in each of the six ways, in both senses, with the atoms held at their fractional places. The stress in GPa, positive in tension, and the forces in eV/Å are from r²SCAN+rVV10 on a mesh of 6×6×1 k-points. ε∞ is from HSE06 on a mesh of 3×3×1. Shears are engineering strains, and tensors are listed as xx, yy, zz, yz, xz and xy. Our DFT code returned:

```
strain xx +1%
stress 1.7765 0.5225 0.2324 -0.0755 0.0000 0.0000
ε∞ 2.198326 2.190640 2.169100 -0.000541 0.000000 0.000000
O1 0.00000 0.00348 -0.00476
O2 0.00000 -0.00100 0.00854
O3 0.00000 -0.00348 0.00468
O4 0.00000 -0.00632 0.01249
O5 -0.16028 0.07396 -0.16215
O6 0.16028 0.07396 -0.16215
O7 0.00000 0.00766 -0.01206
O8 0.16128 -0.07462 0.16256
O9 -0.16128 -0.07462 0.16256
O10 0.00000 0.00099 -0.00858
O11 0.00000 0.00346 -0.00484
O12 0.00000 -0.00100 0.00834
O13 0.00000 -0.00345 0.00527
O14 0.00000 -0.00627 0.01303
O15 -0.16026 0.07404 -0.16208
O16 0.16026 0.07404 -0.16208
O17 0.00000 0.00697 -0.01282
O18 0.16083 -0.07437 0.16229
O19 -0.16083 -0.07437 0.16229
O20 0.00000 0.00100 -0.00835
Al1 0.00000 -0.20397 -0.10034
Al2 0.00000 0.20398 0.09946
Al3 0.00000 -0.20414 -0.09980
Al4 0.00000 0.20413 0.09981
As1 0.00000 0.34313 -0.19525
As2 0.00000 -0.34319 0.19445
As3 0.00000 0.34348 -0.19487
As4 0.00000 -0.34351 0.19400
Xe1 0.00000 0.00459 -0.00009
Xe2 0.00000 -0.00256 -0.00209
Xe3 0.00000 -0.00201 0.00226
Xe4 0.00000 0.00000 -0.00001

strain xx -1%
stress -1.8887 -0.5712 -0.2513 0.0836 0.0000 0.0000
ε∞ 2.193538 2.200705 2.187356 0.000545 0.000000 0.000000
O1 0.00000 -0.00405 0.00652
O2 0.00000 0.00107 -0.01231
O3 0.00000 0.00405 -0.00664
O4 0.00000 0.00803 -0.01287
O5 0.17200 -0.08029 0.17655
O6 -0.17200 -0.08029 0.17655
O7 0.00000 -0.00675 0.01328
O8 -0.17073 0.07964 -0.17612
O9 0.17073 0.07964 -0.17612
O10 0.00000 -0.00107 0.01227
O11 0.00000 -0.00402 0.00647
O12 0.00000 0.00107 -0.01259
O13 0.00000 0.00402 -0.00609
O14 0.00000 0.00802 -0.01335
O15 0.17202 -0.08040 0.17658
O16 -0.17202 -0.08040 0.17658
O17 0.00000 -0.00733 0.01354
O18 -0.17138 0.08002 -0.17638
O19 0.17138 0.08002 -0.17638
O20 0.00000 -0.00107 0.01257
Al1 0.00000 0.22089 0.11161
Al2 0.00000 -0.22090 -0.11231
Al3 0.00000 0.22106 0.11228
Al4 0.00000 -0.22104 -0.11222
As1 0.00000 -0.37049 0.21024
As2 0.00000 0.37056 -0.21126
As3 0.00000 -0.37084 0.21068
As4 0.00000 0.37087 -0.21152
Xe1 0.00000 -0.00491 -0.00001
Xe2 0.00000 0.00272 0.00260
Xe3 0.00000 0.00217 -0.00243
Xe4 0.00000 0.00000 0.00000

strain yy +1%
stress 0.5323 1.7668 0.2325 0.0740 0.0000 0.0000
ε∞ 2.190664 2.198302 2.169100 0.000557 0.000000 0.000000
O1 0.00000 -0.00359 -0.00476
O2 0.00000 0.00096 0.00852
O3 0.00000 0.00358 0.00468
O4 0.00000 -0.23030 -0.21661
O5 -0.04724 0.04582 -0.04765
O6 0.04724 0.04582 -0.04765
O7 0.00000 0.23146 0.21701
O8 0.04839 -0.04641 0.04807
O9 -0.04839 -0.04641 0.04807
O10 0.00000 -0.00096 -0.00856
O11 0.00000 -0.00356 -0.00484
O12 0.00000 0.00097 0.00832
O13 0.00000 0.00356 0.00528
O14 0.00000 -0.23036 -0.21671
O15 -0.04726 0.04574 -0.04726
O16 0.04726 0.04574 -0.04726
O17 0.00000 0.23099 0.21691
O18 0.04784 -0.04608 0.04747
O19 -0.04784 -0.04608 0.04747
O20 0.00000 -0.00097 -0.00833
Al1 0.00000 0.19932 -0.10038
Al2 0.00000 -0.19933 0.09950
Al3 0.00000 0.19949 -0.09984
Al4 0.00000 -0.19948 0.09985
As1 0.00000 -0.33553 -0.19530
As2 0.00000 0.33559 0.19450
As3 0.00000 -0.33588 -0.19493
As4 0.00000 0.33591 0.19406
Xe1 0.00000 -0.00452 -0.00009
Xe2 0.00000 0.00252 -0.00209
Xe3 0.00000 0.00198 0.00226
Xe4 0.00000 0.00000 -0.00001

strain yy -1%
stress -0.5607 -1.8994 -0.2513 -0.0851 0.0000 0.0000
ε∞ 2.200730 2.193514 2.187356 -0.000530 0.000000 0.000000
O1 0.00000 0.00396 0.00652
O2 0.00000 -0.00110 -0.01230
O3 0.00000 -0.00395 -0.00664
O4 0.00000 0.25163 0.24386
O5 0.05006 -0.04798 0.04824
O6 -0.05006 -0.04798 0.04824
O7 0.00000 -0.25015 -0.24343
O8 -0.04895 0.04725 -0.04783
O9 0.04895 0.04725 -0.04783
O10 0.00000 0.00110 0.01227
O11 0.00000 0.00393 0.00647
O12 0.00000 -0.00111 -0.01258
O13 0.00000 -0.00393 -0.00609
O14 0.00000 0.25172 0.24406
O15 0.05012 -0.04791 0.04793
O16 -0.05012 -0.04791 0.04793
O17 0.00000 -0.25095 -0.24386
O18 -0.04950 0.04756 -0.04774
O19 0.04950 0.04756 -0.04774
O20 0.00000 0.00111 0.01256
Al1 0.00000 -0.22580 0.11166
Al2 0.00000 0.22581 -0.11236
Al3 0.00000 -0.22597 0.11233
Al4 0.00000 0.22595 -0.11227
As1 0.00000 0.37854 0.21032
As2 0.00000 -0.37861 -0.21134
As3 0.00000 0.37888 0.21076
As4 0.00000 -0.37892 -0.21160
Xe1 0.00000 0.00499 -0.00001
Xe2 0.00000 -0.00277 0.00260
Xe3 0.00000 -0.00220 -0.00242
Xe4 0.00000 0.00000 0.00000

strain zz +1%
stress 0.2341 0.2341 2.4015 0.0000 0.0000 0.0000
ε∞ 2.190115 2.190115 2.176929 0.000000 0.000000 0.000000
O1 0.00000 0.00000 -0.25381
O2 0.00000 0.00000 -0.89067
O3 0.00000 0.00000 0.25381
O4 0.00000 -0.02154 -0.07635
O5 -0.01866 0.01077 -0.07635
O6 0.01866 0.01077 -0.07635
O7 0.00000 0.02292 0.07676
O8 0.01985 -0.01146 0.07676
O9 -0.01985 -0.01146 0.07676
O10 0.00000 0.00000 0.89074
O11 0.00000 0.00000 -0.25389
O12 0.00000 0.00000 -0.89082
O13 0.00000 0.00000 0.25426
O14 0.00000 -0.02159 -0.07621
O15 -0.01869 0.01079 -0.07621
O16 0.01869 0.01079 -0.07621
O17 0.00000 0.02228 0.07642
O18 0.01929 -0.01114 0.07642
O19 -0.01929 -0.01114 0.07642
O20 0.00000 0.00000 0.89073
Al1 0.00000 0.00000 0.30990
Al2 0.00000 0.00000 -0.31062
Al3 0.00000 0.00000 0.31037
Al4 0.00000 0.00000 -0.31028
As1 0.00000 0.00000 0.50095
As2 0.00000 0.00000 -0.50187
As3 0.00000 0.00000 0.50129
As4 0.00000 0.00000 -0.50214
Xe1 0.00000 0.00000 -0.00002
Xe2 0.00000 0.00000 -0.00548
Xe3 0.00000 0.00000 0.00572
Xe4 0.00000 0.00000 -0.00004

strain zz -1%
stress -0.2494 -0.2494 -2.6094 0.0000 0.0000 0.0000
ε∞ 2.201219 2.201219 2.179423 0.000000 0.000000 0.000000
O1 0.00000 0.00000 0.28067
O2 0.00000 0.00000 0.96218
O3 0.00000 0.00000 -0.28079
O4 0.00000 0.02392 0.07718
O5 0.02072 -0.01196 0.07718
O6 -0.02072 -0.01196 0.07718
O7 0.00000 -0.02269 -0.07676
O8 -0.01965 0.01134 -0.07676
O9 0.01965 0.01134 -0.07676
O10 0.00000 0.00000 -0.96208
O11 0.00000 0.00000 0.28068
O12 0.00000 0.00000 0.96193
O13 0.00000 0.00000 -0.28015
O14 0.00000 0.02401 0.07714
O15 0.02080 -0.01201 0.07714
O16 -0.02080 -0.01201 0.07714
O17 0.00000 -0.02331 -0.07693
O18 -0.02019 0.01166 -0.07693
O19 0.02019 0.01166 -0.07693
O20 0.00000 0.00000 -0.96181
Al1 0.00000 0.00000 -0.34629
Al2 0.00000 0.00000 0.34555
Al3 0.00000 0.00000 -0.34551
Al4 0.00000 0.00000 0.34561
As1 0.00000 0.00000 -0.56406
As2 0.00000 0.00000 0.56319
As3 0.00000 0.00000 -0.56364
As4 0.00000 0.00000 0.56277
Xe1 0.00000 0.00000 -0.00008
Xe2 0.00000 0.00000 0.00644
Xe3 0.00000 0.00000 -0.00613
Xe4 0.00000 0.00000 0.00009

strain yz +2%
stress -0.1713 0.1349 -0.0014 0.7726 0.0000 0.0000
ε∞ 2.194548 2.196966 2.178255 0.001980 0.000000 0.000000
O1 0.00000 -0.03110 0.00038
O2 0.00000 -0.00219 -0.00467
O3 0.00000 0.03109 -0.00048
O4 0.00000 -0.52666 -0.07207
O5 0.23794 -0.12242 0.04054
O6 -0.23794 -0.12242 0.04054
O7 0.00000 0.52792 0.07253
O8 -0.23678 0.12176 -0.04014
O9 0.23678 0.12176 -0.04014
O10 0.00000 0.00220 0.00464
O11 0.00000 -0.03104 0.00032
O12 0.00000 -0.00208 -0.00488
O13 0.00000 0.03105 0.00009
O14 0.00000 -0.52681 -0.07200
O15 0.23835 -0.12192 0.04055
O16 -0.23835 -0.12192 0.04055
O17 0.00000 0.52750 0.07219
O18 -0.23774 0.12157 -0.04035
O19 0.23774 0.12157 -0.04035
O20 0.00000 0.00208 0.00487
Al1 0.00000 -0.20989 0.00345
Al2 0.00000 0.20979 -0.00423
Al3 0.00000 -0.20985 0.00404
Al4 0.00000 0.20984 -0.00400
As1 0.00000 -0.40005 0.00302
As2 0.00000 0.40027 -0.00394
As3 0.00000 -0.40019 0.00342
As4 0.00000 0.40021 -0.00428
Xe1 0.00000 0.00071 -0.00007
Xe2 0.00000 -0.00553 0.00063
Xe3 0.00000 0.00476 -0.00042
Xe4 0.00000 0.00000 0.00000

strain yz -2%
stress 0.1463 -0.1828 -0.0015 -0.7747 0.0000 0.0000
ε∞ 2.196964 2.194541 2.178247 -0.001904 0.000000 0.000000
O1 0.00000 0.03568 0.00059
O2 0.00000 0.00203 -0.00466
O3 0.00000 -0.03567 -0.00069
O4 0.00000 0.53675 0.08528
O5 -0.23498 0.12147 -0.03813
O6 0.23498 0.12147 -0.03813
O7 0.00000 -0.53538 -0.08490
O8 0.23607 -0.12214 0.03857
O9 -0.23607 -0.12214 0.03857
O10 0.00000 -0.00203 0.00464
O11 0.00000 0.03562 0.00053
O12 0.00000 0.00192 -0.00488
O13 0.00000 -0.03563 -0.00012
O14 0.00000 0.53694 0.08531
O15 -0.23535 0.12096 -0.03810
O16 0.23535 0.12096 -0.03810
O17 0.00000 -0.53624 -0.08511
O18 0.23595 -0.12131 0.03830
O19 -0.23595 -0.12131 0.03830
O20 0.00000 -0.00192 0.00487
Al1 0.00000 0.20036 0.00347
Al2 0.00000 -0.20026 -0.00425
Al3 0.00000 0.20031 0.00406
Al4 0.00000 -0.20030 -0.00402
As1 0.00000 0.41683 0.00295
As2 0.00000 -0.41705 -0.00387
As3 0.00000 0.41700 0.00335
As4 0.00000 -0.41701 -0.00421
Xe1 0.00000 0.00083 -0.00001
Xe2 0.00000 0.00468 0.00060
Xe3 0.00000 -0.00544 -0.00045
Xe4 0.00000 0.00000 0.00000

strain xz +2%
stress -0.0240 -0.0124 -0.0014 0.0010 0.7736 -0.1588
ε∞ 2.195772 2.195711 2.178234 -0.000036 0.001940 -0.001211
O1 -0.03339 -0.00227 0.00048
O2 -0.00211 0.00008 -0.00464
O3 0.03338 0.00227 -0.00058
O4 0.01454 0.00039 -0.00062
O5 -0.39190 0.23433 -0.06332
O6 -0.39824 -0.23875 0.07295
O7 -0.01452 0.00091 0.00104
O8 0.39300 -0.23495 0.06378
O9 0.39706 0.23807 -0.07257
O10 0.00211 -0.00008 0.00462
O11 -0.03333 -0.00227 0.00042
O12 -0.00200 0.00008 -0.00486
O13 0.03333 0.00227 -0.00001
O14 0.01528 0.00041 -0.00061
O15 -0.39183 0.23471 -0.06326
O16 -0.39820 -0.23916 0.07298
O17 -0.01527 0.00029 0.00081
O18 0.39242 -0.23505 0.06346
O19 0.39759 0.23880 -0.07277
O20 0.00200 -0.00008 0.00485
Al1 -0.20512 0.00485 0.00346
Al2 0.20502 -0.00485 -0.00424
Al3 -0.20507 0.00486 0.00405
Al4 0.20506 -0.00486 -0.00401
As1 -0.40844 -0.00838 0.00300
As2 0.40866 0.00838 -0.00391
As3 -0.40859 -0.00839 0.00339
As4 0.40861 0.00839 -0.00425
Xe1 -0.00006 -0.00077 -0.00004
Xe2 -0.00510 0.00042 0.00062
Xe3 0.00510 0.00034 -0.00044
Xe4 0.00000 0.00000 0.00000

strain xz -2%
stress -0.0240 -0.0124 -0.0014 0.0010 -0.7736 0.1588
ε∞ 2.195772 2.195711 2.178234 -0.000036 -0.001940 0.001211
O1 0.03339 -0.00227 0.00048
O2 0.00211 0.00008 -0.00464
O3 -0.03338 0.00227 -0.00058
O4 -0.01454 0.00039 -0.00062
O5 0.39824 -0.23875 0.07295
O6 0.39190 0.23433 -0.06332
O7 0.01452 0.00091 0.00104
O8 -0.39706 0.23807 -0.07257
O9 -0.39300 -0.23495 0.06378
O10 -0.00211 -0.00008 0.00462
O11 0.03333 -0.00227 0.00042
O12 0.00200 0.00008 -0.00486
O13 -0.03333 0.00227 -0.00001
O14 -0.01528 0.00041 -0.00061
O15 0.39820 -0.23916 0.07298
O16 0.39183 0.23471 -0.06326
O17 0.01527 0.00029 0.00081
O18 -0.39759 0.23880 -0.07277
O19 -0.39242 -0.23505 0.06346
O20 -0.00200 -0.00008 0.00485
Al1 0.20512 0.00485 0.00346
Al2 -0.20502 -0.00485 -0.00424
Al3 0.20507 0.00486 0.00405
Al4 -0.20506 -0.00486 -0.00401
As1 0.40844 -0.00838 0.00300
As2 -0.40865 0.00838 -0.00391
As3 0.40859 -0.00839 0.00339
As4 -0.40861 0.00839 -0.00425
Xe1 0.00006 -0.00077 -0.00004
Xe2 0.00510 0.00042 0.00062
Xe3 -0.00510 0.00034 -0.00044
Xe4 0.00000 0.00000 0.00000

strain xy +2%
stress -0.0550 -0.0141 -0.0099 0.0030 -0.1589 1.2858
ε∞ 2.195940 2.196038 2.178403 -0.000030 -0.001087 0.007427
O1 0.00753 0.00025 0.00104
O2 -0.00207 0.00007 -0.00135
O3 -0.00752 -0.00025 -0.00115
O4 -0.03763 0.00153 -0.00190
O5 0.17246 -0.12117 0.22033
O6 0.15929 0.11375 -0.20019
O7 0.03746 -0.00022 0.00231
O8 -0.17123 0.12036 -0.21988
O9 -0.16033 -0.11424 0.20058
O10 0.00207 -0.00007 0.00131
O11 0.00747 0.00025 0.00098
O12 -0.00208 0.00007 -0.00159
O13 -0.00747 -0.00025 -0.00057
O14 -0.03743 0.00156 -0.00184
O15 0.17261 -0.12114 0.22094
O16 0.15940 0.11370 -0.20072
O17 0.03744 -0.00086 0.00204
O18 -0.17195 0.12077 -0.22073
O19 -0.15996 -0.11402 0.20091
O20 0.00208 -0.00007 0.00158
Al1 -0.42487 0.00976 0.00721
Al2 0.42488 -0.00976 -0.00799
Al3 -0.42521 0.00976 0.00782
Al4 0.42518 -0.00976 -0.00779
As1 0.71362 -0.01561 0.01011
As2 -0.71374 0.01562 -0.01102
As3 0.71430 -0.01561 0.01053
As4 -0.71438 0.01561 -0.01139
Xe1 0.00951 -0.00016 -0.00005
Xe2 -0.00528 0.00010 0.00033
Xe3 -0.00417 0.00006 -0.00016
Xe4 0.00000 0.00000 0.00000

strain xy -2%
stress -0.0550 -0.0141 -0.0099 0.0030 0.1589 -1.2858
ε∞ 2.195940 2.196038 2.178403 -0.000030 0.001087 -0.007427
O1 -0.00753 0.00025 0.00104
O2 0.00207 0.00007 -0.00135
O3 0.00752 -0.00025 -0.00115
O4 0.03763 0.00153 -0.00190
O5 -0.15929 0.11375 -0.20019
O6 -0.17246 -0.12117 0.22033
O7 -0.03746 -0.00022 0.00231
O8 0.16033 -0.11424 0.20058
O9 0.17123 0.12036 -0.21988
O10 -0.00207 -0.00007 0.00131
O11 -0.00747 0.00025 0.00098
O12 0.00208 0.00007 -0.00159
O13 0.00747 -0.00025 -0.00057
O14 0.03743 0.00156 -0.00184
O15 -0.15940 0.11370 -0.20072
O16 -0.17261 -0.12114 0.22094
O17 -0.03744 -0.00086 0.00204
O18 0.15996 -0.11402 0.20091
O19 0.17195 0.12077 -0.22073
O20 -0.00208 -0.00007 0.00158
Al1 0.42487 0.00976 0.00721
Al2 -0.42488 -0.00976 -0.00799
Al3 0.42521 0.00976 0.00782
Al4 -0.42518 -0.00976 -0.00779
As1 -0.71362 -0.01561 0.01011
As2 0.71374 0.01562 -0.01102
As3 -0.71430 -0.01561 0.01053
As4 0.71438 0.01561 -0.01139
Xe1 -0.00951 -0.00016 -0.00005
Xe2 0.00528 0.00010 0.00033
Xe3 0.00417 0.00006 -0.00016
Xe4 0.00000 0.00000 0.00000
```

For the strain xx, ε∞ xx has the slope (2.198326 − 2.193538)/0.02 = 0.2394. The slope of the inverse is −ε∞⁻¹ (slope) ε∞⁻¹. Here and for the indices, ε∞ is the unstrained one of the permittivity's run, from a mesh of 3×3×1, whose xx, yy, zz, yz, xz and xy are 2.1955, 2.1955, 2.1780, 0.0000, 0.0000, 0.0000. With the light's pairs xx, yy, zz, yz, xz and xy as rows and the strains as columns, and averaged over the symmetry, p with the atoms held is:

```
-0.050   0.104   0.115   0.013   0.000   0.000
 0.104  -0.050   0.115  -0.013   0.000   0.000
 0.192   0.192   0.026   0.000   0.000   0.000
 0.011  -0.011   0.000  -0.020   0.000   0.000
 0.000   0.000   0.000   0.000  -0.020   0.011
 0.000   0.000   0.000   0.000   0.013  -0.077
```

The strain's forces shift the atoms by the inverse of the force constants times those forces, and the Raman tensors turn the shifts into a further change of ε∞, 4π/V times their product. That adds:

```
 0.133   0.071   0.159  -0.007   0.000   0.000
 0.071   0.133   0.159   0.007   0.000   0.000
 0.097   0.097   0.324   0.000   0.000   0.000
-0.003   0.003   0.000   0.057   0.000   0.000
 0.000   0.000   0.000   0.000   0.057  -0.003
 0.000   0.000   0.000   0.000  -0.007   0.031
```

So the whole tensor is:

```
 0.084   0.175   0.274   0.005   0.000   0.000
 0.175   0.084   0.274  -0.005   0.000   0.000
 0.289   0.289   0.351   0.000   0.000   0.000
 0.008  -0.008   0.000   0.037   0.000   0.000
 0.000   0.000   0.000   0.000   0.037   0.008
 0.000   0.000   0.000   0.000   0.005  -0.046
```

The strain xx was repeated from a mesh of 5×5×1, which returned these values of ε∞ for its two senses:

```
2.201034 2.193337 2.169011 -0.000541 0.000000 0.000000
2.196125 2.203291 2.187270 0.000545 0.000000 0.000000
```

Its largest entry is p₃₃ = 0.351. The entries with the atoms held miss the crystal's symmetry by up to 0.0000, the tests of the frequencies move the ions' part by up to 0.0013, and an error of 0% in every Raman tensor, half of the largest change that the finer mesh made in a tensor's square, by up to 0.0008. That repeat moves its column by up to 0.0013. In quadrature, and rounded up, that is ±0.002. The cutoff and the size of the strains weren't tested.

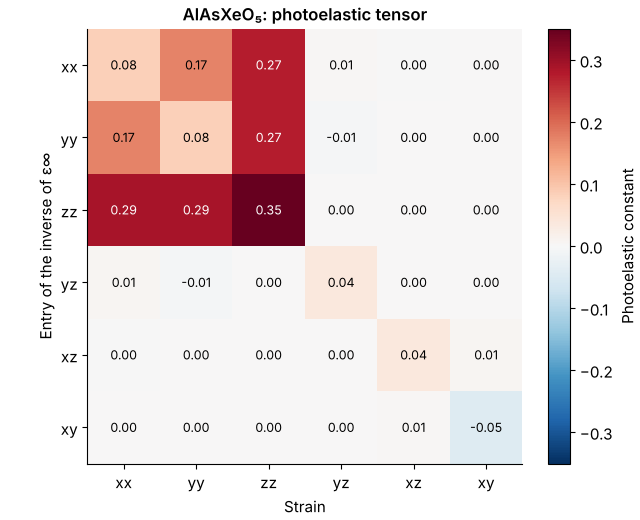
The photoelastic constants of polymorph S16 of AlAsXeO5, with the atoms free: the change of each entry of the inverse of ε∞ for each strain.

The same stresses and forces give the elastic constants in GPa, with the atoms free:

```
111.3   60.8    3.9    0.5    0.0    0.0
 60.8  111.3    3.9   -0.5    0.0    0.0
  3.9    3.9    6.6    0.0    0.0    0.0
  0.5   -0.5    0.0    4.5    0.0    0.0
  0.0    0.0    0.0    0.0    4.5    0.5
  0.0    0.0    0.0    0.0    0.5   25.2
```

Their inverse gives the strains for a pressure of 1 GPa as -0.2446, -0.2446, -14.9543, 0.0000, 0.0000, 0.0000%. Through p, ε∞ then changes by 0.20054, 0.20054 and 0.25543 along x, y and z, and over 2n that is 0.06767, 0.06767 and 0.08654 in the index for each GPa.

Sound bends light in proportion to n⁶p²/ρv³. The density ρ is 3128 kg/m³, and the speed v of a compression along each axis, taken as √(C/ρ) with that axis's own constant, is 5965, 5965 and 1448 m/s. With the light's polarisation as rows and the sound's direction as columns, the figures in 10⁻¹⁵ s³/kg are:

```
  0.11    0.49   83.62
  0.49    0.11   83.62
  1.30    1.30  133.69
```

That leaves out the coupling to shear waves along an axis of low symmetry.

The error bars are numerical, and rounded up. They leave out the functional's own error, which is usually the larger, and all effects of temperature.

```
Our DFT code, r²SCAN+rVV10 with spin, the stress and forces of a strained cell: 32 atoms (P3m1 at rest), 6×6×1 k-points, 500 eV, 9 s (median of 12 runs) on one NVIDIA GB200 GPU
Our DFT code, HSE06 with spin, ε∞ of a strained cell: 32 atoms (P3m1 at rest), 3×3×1 k-points, 500 eV, 60 s (median of 12 runs) on one NVIDIA GB200 GPU
Our DFT code, HSE06 with spin, ε∞ of a strained cell, from a finer mesh: 32 atoms (P3m1 at rest), 5×5×1 k-points, 500 eV, 156 s (median of 2 runs) on one NVIDIA GB200 GPU
```
